# The orderings of K3Na7Li8Si6O3F36 on framework F1

The nominal charges in K3Na7Li8Si6O3F36 are K +1, Na +1, Li +1, Si +4, O -2 and F -1. This lists ways in which its elements can be arranged on one framework, each relaxed, atoms and cell together. These energies come from a learned interatomic potential, not from DFT, and are for static structures at zero pressure.

Framework F1 was taken from state S1. In its cell of 63 atoms, Li and Na share sites, which gives 6435 arrangements. With the shared sites taken as alike it has space group P1, and 1 symmetry operations map the cell on itself. 1825 distinct ones were relaxed. A lattice cluster expansion proposed most of them, by importance sampling, but every energy is the potential's own. In 109 the atoms left the framework as they relaxed.

The mean cell, in Å and degrees: a 7.670, b 10.508, c 10.691, α 116.9, β 91.3, γ 98.2
Its other atoms, in fractional coordinates:
K 0.510 0.412 0.676
K 0.239 0.261 0.264
K 0.525 0.660 0.376
Si 0.818 0.436 0.449
Si 0.202 0.618 0.603
Si 0.232 0.451 0.023
Si 0.851 0.985 0.580
Si 0.208 0.064 0.458
Si 0.885 0.580 0.012
O 0.041 0.054 0.549
O 0.066 0.504 0.963
O 0.009 0.547 0.508
F 0.617 0.326 0.383
F 0.663 0.912 0.617
F 0.398 0.393 0.081
F 0.991 0.735 0.022
F 0.380 0.074 0.362
F 0.397 0.700 0.704
F 0.227 0.889 0.396
F 0.807 0.528 0.851
F 0.299 0.615 0.163
F 0.820 0.147 0.704
F 0.712 0.558 0.571
F 0.234 0.746 0.546
F 0.732 0.000 0.456
F 0.357 0.109 0.595
F 0.371 0.497 0.925
F 0.314 0.514 0.477
F 0.775 0.504 0.336
F 0.767 0.438 0.012
F 0.717 0.840 0.884
F 0.696 0.968 0.179
F 0.380 0.021 0.841
F 0.071 0.060 0.025
F 0.743 0.161 0.999
F 0.350 0.826 0.014
F 0.101 0.399 0.123
F 0.956 0.958 0.705
F 0.079 0.015 0.307
F 0.710 0.670 0.068
F 0.834 0.352 0.549
F 0.109 0.738 0.746
F 0.950 0.649 0.184
F 0.183 0.283 0.887
F 0.207 0.237 0.506
F 0.187 0.507 0.679
F 0.903 0.305 0.317
F 0.862 0.814 0.458
The shared sites:
1 0.848 0.870 0.252
2 0.829 0.026 0.060
3 0.208 0.636 0.888
4 0.977 0.147 0.903
5 0.850 0.727 0.742
6 0.237 0.971 0.667
7 0.587 0.795 0.014
8 0.231 0.932 0.937
9 0.529 0.217 0.921
10 0.250 0.829 0.185
11 0.645 0.120 0.363
12 0.564 0.901 0.784
13 0.834 0.357 0.145
14 0.024 0.667 0.377
15 0.014 0.315 0.676

Each line gives the elements on the shared sites in that order, the space group before relaxing if it isn't P1, the number of arrangements that symmetry makes the same as this one, the relaxed volume in Å³/atom, and the energy in meV per atom above the lowest state of K3Na7Li8Si6O3F36 that the search found. These are the 100 lowest of the 1825, in no order.

Na Li Li Li Li Na Li Li Na Na Na Li Li Na Na, ×1, 11.84, +2.5
Li Li Li Li Li Na Li Li Na Na Na Na Li Na Na, ×1, 11.87, +5.6
Li Li Li Na Na Na Na Li Na Li Li Li Li Na Na, ×1, 11.89, +4.5
Li Li Li Li Li Na Li Na Na Li Na Na Li Na Na, ×1, 11.92, +5.8
Na Li Li Li Li Na Li Na Na Li Na Li Li Na Na, ×1, 11.96, +5.6
Li Li Li Na Li Na Na Li Na Na Li Li Li Na Na, ×1, 11.80, +7.1
Li Na Li Li Na Li Li Li Na Na Na Li Li Na Na, ×1, 11.86, +5.4
Na Li Li Li Na Na Li Li Na Li Na Li Li Na Na, ×1, 11.90, +4.3
Li Li Li Na Na Li Li Li Na Na Na Li Li Na Na, ×1, 11.88, +6.3
Na Li Li Li Li Na Na Li Na Na Na Li Li Li Na, ×1, 11.91, +7.3
Li Li Li Li Na Na Li Na Li Na Na Li Li Na Na, ×1, 11.99, +6.5
Na Li Li Li Na Na Na Li Na Li Li Li Li Na Na, ×1, 11.93, +5.0
Li Li Li Na Li Na Li Li Na Na Na Li Li Na Na, ×1, 11.83, +4.5
Li Na Li Li Li Na Li Na Na Li Na Li Li Na Na, ×1, 11.94, +5.4
Na Li Li Li Li Li Li Na Na Na Na Li Li Na Na, ×1, 11.98, +6.2
Li Na Li Li Li Na Li Li Na Na Na Li Li Na Na, ×1, 11.85, +4.0
Li Li Li Na Li Na Li Na Na Li Na Li Li Na Na, ×1, 11.91, +7.0
Li Li Li Na Na Li Na Li Na Na Li Li Li Na Na, ×1, 11.94, +6.8
Li Li Li Na Na Na Li Li Na Li Na Li Li Na Na, ×1, 11.86, +4.7
Na Li Li Li Na Na Li Na Na Na Li Li Li Li Na, ×1, 11.93, +5.9
Na Li Li Li Li Na Na Li Na Na Li Li Li Na Na, ×1, 11.85, +6.4
Li Na Li Li Na Na Li Li Na Li Na Li Li Na Na, ×1, 11.74, +3.4
Na Li Li Li Na Li Li Li Na Na Na Li Li Na Na, ×1, 11.84, +3.4
Na Li Na Li Na Li Li Li Na Li Na Li Li Na Na, ×1, 11.91, +6.6
Na Li Li Li Li Li Li Na Na Na Na Li Na Li Na, ×1, 12.02, +7.6
Li Na Li Li Na Na Li Li Li Na Na Li Li Na Na, ×1, 11.84, +7.2
Li Li Li Li Na Na Li Li Na Na Li Li Na Na Na, ×1, 11.84, +7.5
Li Li Na Li Na Li Li Li Na Na Na Li Li Na Na, ×1, 11.85, +6.9
Li Li Na Li Na Li Li Na Na Li Na Li Li Na Na, ×1, 11.90, +7.0
Na Li Li Na Li Na Li Li Na Li Na Li Li Na Na, ×1, 11.87, +7.4
Li Li Li Na Li Na Li Li Na Li Na Na Li Na Na, ×1, 11.74, +6.4
Li Li Li Li Na Na Na Li Na Na Li Li Li Na Na, ×1, 11.91, +5.9
Na Na Li Li Li Na Li Li Na Li Na Li Li Na Na, ×1, 11.77, +7.2
Li Li Li Li Na Li Li Na Na Na Na Li Li Na Na, ×1, 11.94, +5.3
Na Li Li Na Li Li Na Li Na Na Li Li Li Na Na, ×1, 11.91, +7.4
Li Li Li Li Na Na Li Li Na Na Na Li Na Li Na, ×1, 11.98, +6.8
Li Li Na Li Li Na Li Li Na Na Na Li Li Na Na, ×1, 11.86, +6.2
Li Li Na Li Na Na Li Li Na Li Na Li Li Na Na, ×1, 11.88, +6.8
Na Na Li Li Li Li Li Li Na Na Na Li Li Na Na, ×1, 11.70, +6.6
Li Li Li Na Li Li Li Li Na Na Na Na Li Na Na, ×1, 11.76, +5.8
Li Li Li Li Li Na Li Na Na Na Na Li Li Na Na, ×1, 11.90, +2.9
Li Li Li Li Na Na Na Li Na Na Na Li Li Li Na, ×1, 11.95, +5.3
Na Na Li Li Na Li Li Li Na Li Na Li Li Na Na, ×1, 11.79, +6.9
Li Li Li Li Na Na Li Li Na Na Na Li Li Na Na, ×1, 11.86, 0.0
Na Na Li Li Na Na Li Li Na Na Li Li Li Li Na, ×1, 11.80, +4.7
Na Li Li Na Na Na Li Na Na Li Li Li Li Li Na, ×1, 11.96, +6.5
Na Li Li Na Li Na Na Li Na Li Li Li Li Na Na, ×1, 11.87, +7.0
Na Li Li Na Na Na Li Li Na Na Li Li Li Li Na, ×1, 11.80, +6.5
Na Li Li Na Na Li Li Li Na Li Na Li Li Na Na, ×1, 11.88, +6.1
Li Li Li Li Na Na Li Na Na Li Na Li Li Na Na, ×1, 11.91, +2.1
Li Li Li Li Na Li Na Li Na Na Na Li Li Na Na, ×1, 11.96, +4.8
Li Li Li Li Na Li Na Na Na Li Na Li Li Na Na, ×1, 12.09, +7.3
Na Li Li Na Na Li Li Li Na Na Li Li Li Na Na, ×1, 11.75, +6.7
Li Na Li Na Na Na Li Li Na Li Li Li Li Na Na, ×1, 11.77, +7.1
Li Li Li Li Na Na Li Na Na Na Li Li Li Na Na, ×1, 11.84, +5.2
Li Li Li Li Li Li Na Na Na Na Na Li Li Na Na, ×1, 12.01, +7.6, left the framework
Na Na Li Li Na Li Li Li Na Na Li Li Li Na Na, ×1, 11.73, +5.7
Li Li Na Li Na Na Li Li Na Na Li Li Li Na Na, ×1, 11.73, +6.2
Li Li Li Li Li Li Li Na Na Na Na Li Na Na Na, ×1, 12.16, +7.2, left the framework
Na Na Li Li Li Na Li Li Na Na Li Li Li Na Na, ×1, 11.75, +7.1
Li Li Li Li Na Na Na Li Na Li Na Li Li Na Na, ×1, 11.93, +2.2
Li Li Li Na Li Li Na Li Na Li Na Na Li Na Na, ×1, 11.94, +7.4
Li Li Li Li Li Na Na Na Na Li Na Li Li Na Na, ×1, 11.96, +3.7
Na Na Li Li Na Li Li Li Na Na Na Li Li Li Na, ×1, 11.71, +6.2
Na Na Li Li Na Na Li Li Na Li Li Li Li Na Na, ×1, 11.79, +7.0
Na Li Li Na Na Na Li Li Na Li Li Li Li Na Na, ×1, 11.84, +6.5
Li Na Li Na Na Li Li Li Na Na Li Li Li Na Na, ×1, 11.73, +6.6
Li Li Li Li Na Na Li Na Na Na Na Li Li Li Na, ×1, 12.01, +5.7
Li Li Li Li Li Na Na Li Na Na Na Li Li Na Na, ×1, 11.86, +2.4
Na Li Li Li Na Na Li Na Li Na Na Li Li Li Na, ×1, 12.05, +7.3
Li Li Li Li Li Na Li Li Na Na Na Li Na Na Na, ×1, 11.95, +6.4
Li Li Li Li Li Na Li Na Na Li Na Li Na Na Na, ×1, 12.20, +7.6, left the framework
Na Li Li Li Li Na Li Li Na Li Na Li Na Na Na, ×1, 11.93, +7.5
Na Li Na Li Na Li Li Li Na Na Li Li Li Na Na, ×1, 11.70, +7.2
Li Li Li Na Na Li Na Li Na Li Na Li Li Na Na, ×1, 12.03, +7.5
Li Na Li Li Na Na Li Li Na Na Li Li Li Na Na, ×1, 11.75, +3.1
Na Li Li Li Na Na Li Li Na Na Na Li Li Li Na, ×1, 11.89, +4.1
Li Li Li Na Li Li Na Li Na Na Na Li Li Na Na, ×1, 11.93, +4.7
Na Li Li Li Li Na Na Li Na Li Na Li Li Na Na, ×1, 11.91, +4.3
Li Li Li Li Li Na Na Li Na Li Na Na Li Na Na, ×1, 11.89, +6.4
Li Li Li Na Na Na Li Li Na Na Li Li Li Na Na, ×1, 11.78, +4.5
Na Na Li Na Na Li Li Li Na Li Li Li Li Na Na, ×1, 11.79, +6.7
Na Li Li Li Na Li Li Na Na Na Li Li Li Na Na, ×1, 11.88, +6.4
Na Li Li Li Na Na Li Li Na Na Li Li Na Li Na, ×1, 11.79, +6.4
Na Li Li Li Na Li Li Li Na Li Na Li Na Na Na, ×1, 11.94, +6.3
Li Na Li Na Na Na Li Li Li Na Li Li Li Na Na, ×1, 11.77, +7.4
Na Li Li Li Li Li Li Na Na Li Na Li Na Na Na, ×1, 11.95, +6.9, left the framework
Li Li Na Na Na Li Li Li Na Na Li Li Li Na Na, ×1, 11.61, +7.4
Na Li Li Li Li Li Li Li Na Na Na Li Na Na Na, ×1, 11.87, +6.2
Na Li Li Li Li Na Li Na Na Na Li Li Li Na Na, ×1, 11.83, +6.5
Na Li Li Li Na Li Na Li Na Li Na Li Li Na Na, ×1, 11.99, +7.3
Na Li Li Li Li Li Na Li Na Na Na Li Li Na Na, ×1, 11.94, +5.7
Li Na Li Li Li Na Na Li Na Li Na Li Li Na Na, ×1, 11.86, +5.8
Li Li Li Na Na Na Li Li Na Na Na Li Li Li Na, ×1, 11.93, +5.6
Na Li Li Li Na Na Li Na Na Li Li Li Li Na Na, ×1, 11.89, +6.0
Na Li Li Li Na Li Li Na Na Na Na Li Li Li Na, ×1, 12.08, +6.3
Li Na Li Li Na Na Li Li Na Na Na Li Li Li Na, ×1, 11.85, +5.8
Na Li Li Li Na Na Li Li Na Na Li Li Li Na Na, ×1, 11.76, +1.7
Li Li Li Li Na Na Li Li Na Na Li Na Li Na Na, ×1, 11.74, +6.3
Li Li Li Na Li Na Na Li Na Li Na Li Li Na Na, ×1, 11.87, +3.3

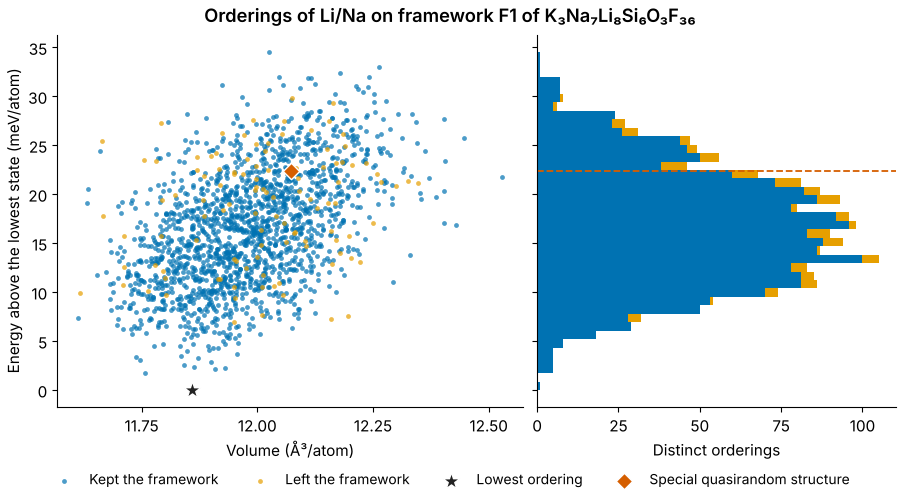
A sample of 1,825 orderings of Li/Na in the 63-atom cell of framework F1, weighted towards low energies, lies from 0.0 to +34.6 meV/atom once relaxed. The special quasirandom structure lies at +22.4. In 109 the atoms left the framework.
